# Ideal strength: NaCuAgAuO2, polymorph F1 (part 2 of 2)

Calculated with VASP (r²SCAN+rVV10+U).

The nominal charges in NaCuAgAuO2 are Na +1, Cu +1, Ag +1, Au +1 and O -2.

## Ideal strength of NaCuAgAuO2, polymorph F1

Step 3:

```
point 1
DAV:  30    -0.385235711716E+03    0.62188E-07   -0.32552E-06110385   0.194E-02
   1 F= -.38523571E+03 E0= -.38523571E+03  d E =0.000000E+00  mag=     1.6352
  in kB      -6.61738   -72.33677    -6.78249    -0.19369    -0.23384    -0.13660
  largest force 52.1 meV/Å
point 2
DAV:  15    -0.385239356629E+03   -0.28929E-07   -0.70216E-07 74835   0.213E-02
   1 F= -.38523936E+03 E0= -.38523936E+03  d E =0.000000E+00  mag=     1.6399
  in kB      -9.35416   -78.46837   -11.16512    -0.19224     0.30623    -0.14143
  largest force 36.0 meV/Å
point 3
DAV:  13    -0.385240592381E+03   -0.43645E-06   -0.57847E-06113025   0.339E-02
   1 F= -.38524059E+03 E0= -.38524059E+03  d E =0.000000E+00  mag=     1.6414
  in kB      -9.94546   -77.55558   -10.46292    -0.21583    -0.00120     0.09423
  largest force 14.6 meV/Å
point 4
DAV:  16    -0.385238959711E+03    0.43535E-06   -0.18399E-06 81510   0.280E-02
   1 F= -.38523896E+03 E0= -.38523896E+03  d E =0.000000E+00  mag=     1.6391
  in kB      -9.40309   -74.76076    -8.90017    -0.20195    -0.26498    -0.13703
  largest force 34.7 meV/Å
point 5
DAV:  13    -0.385240808101E+03    0.14177E-06   -0.80731E-06146775   0.365E-02
   1 F= -.38524081E+03 E0= -.38524081E+03  d E =0.000000E+00  mag=     1.6410
  in kB      -9.30569   -76.60029    -9.97871    -0.19631     0.13317    -0.14625
  largest force 21.1 meV/Å
point 6
DAV:  11    -0.385240866647E+03   -0.43716E-06   -0.16083E-06 76155   0.209E-02
   1 F= -.38524087E+03 E0= -.38524087E+03  d E =0.000000E+00  mag=     1.6423
  in kB      -9.61926   -77.13077   -10.07832    -0.21684    -0.04737    -0.09576
  largest force 6.1 meV/Å
```

The last point's cell, positions and forces are:

```
  volume of cell :      323.53
      direct lattice vectors                 reciprocal lattice vectors
     2.797806630 -0.002773461  0.000192665     0.357422349 -0.000505158 -0.000093380
     0.009297951  6.581235784 -0.013590511     0.000150729  0.151943707 -0.001562521
     0.004845754  0.180679806 17.570252514    -0.000003803  0.000117533  0.056913171

 POSITION                                       TOTAL-FORCE (eV/Angst)
 -----------------------------------------------------------------------------------
      0.70546      1.40782     12.80466        -0.000192     -0.001913     -0.000398
      2.11047      6.35031     10.12285         0.000546      0.000694      0.001098
      0.70148      0.40883      7.43401        -0.000546     -0.000694     -0.001098
      2.10649      5.35133      4.75219         0.000192      0.001913      0.000398
      0.70834      4.08035     12.44957        -0.000001      0.000136      0.001115
      2.10388      2.21478      9.82947         0.000335     -0.000591      0.000111
      0.70807      4.54436      7.72738        -0.000335      0.000591     -0.000111
      2.10361      2.67879      5.10729         0.000001     -0.000136     -0.001115
      0.70085      0.64586      5.20221         0.000450      0.005190      0.001087
      2.11110      6.11328     12.35464        -0.000450     -0.005190     -0.001087
      0.71174      4.23647     10.07125        -0.000141     -0.000000     -0.000241
      2.10021      2.52267      7.48561         0.000141      0.000000      0.000241
      2.10579      2.72223     12.59083         0.000444     -0.005398     -0.002750
      0.70357      0.99177      9.96969         0.000593      0.001697     -0.002647
      0.70617      4.03691      4.96602        -0.000444      0.005398      0.002750
      2.10838      5.76738      7.58716        -0.000593     -0.001697      0.002647
      2.10814      5.90216      2.63035        -0.000924     -0.002884      0.002221
      0.70381      0.85699     14.92650         0.000924      0.002884     -0.002221
      2.10342      2.27344      2.91975        -0.001211      0.001646      0.001102
      0.70853      4.48570     14.63711         0.001211     -0.001646     -0.001102
      0.70115      0.96478      0.80166         0.000068      0.000875      0.000511
      2.11080      5.79436     16.75520        -0.000068     -0.000875     -0.000511
      0.70592      3.95362      1.08724        -0.000011     -0.000689     -0.001268
      2.10603      2.80552     16.46962         0.000011      0.000689      0.001268
 -----------------------------------------------------------------------------------
    total drift:                                0.000000      0.000000      0.000000
```

Step 4:

```
point 1
DAV:  26    -0.384796755340E+03    0.10002E-05   -0.73733E-06125115   0.591E-02
   1 F= -.38479676E+03 E0= -.38479676E+03  d E =0.000000E+00  mag=     1.6185
  in kB      -7.59760   -83.88131    -5.84633    -0.21950    -0.11027    -0.14787
  largest force 36.1 meV/Å
point 2
DAV:  13    -0.384798618669E+03    0.27981E-06   -0.58685E-06131235   0.364E-02
   1 F= -.38479862E+03 E0= -.38479862E+03  d E =0.000000E+00  mag=     1.6268
  in kB      -9.53959   -88.97407   -10.73012    -0.19394     0.15100    -0.06572
  largest force 21.3 meV/Å
point 3
DAV:  12    -0.384799176501E+03    0.66794E-06   -0.12207E-06 82680   0.207E-02
   1 F= -.38479918E+03 E0= -.38479918E+03  d E =0.000000E+00  mag=     1.6260
  in kB      -9.82092   -88.46816   -10.50356    -0.22024    -0.07475    -0.04779
  largest force 12.6 meV/Å
point 4
DAV:  11    -0.384799473460E+03    0.13651E-06   -0.27994E-06 96585   0.220E-02
   1 F= -.38479947E+03 E0= -.38479947E+03  d E =0.000000E+00  mag=     1.6233
  in kB      -9.70482   -87.59766   -10.14971    -0.27446    -0.15604    -0.08757
  largest force 21.0 meV/Å
point 5
DAV:  11    -0.384799924123E+03    0.76340E-06   -0.11392E-06 71655   0.184E-02
   1 F= -.38479992E+03 E0= -.38479992E+03  d E =0.000000E+00  mag=     1.6227
  in kB      -9.24150   -87.54557    -9.71860    -0.23071     0.05696    -0.11123
  largest force 13.2 meV/Å
point 6
DAV:  11    -0.384799573835E+03    0.46074E-06   -0.24397E-06 89535   0.263E-02
   1 F= -.38479957E+03 E0= -.38479957E+03  d E =0.000000E+00  mag=     1.6248
  in kB      -9.13232   -87.74746    -9.61796    -0.26119     0.09892    -0.01572
  largest force 13.8 meV/Å
point 7
DAV:   9    -0.384799726239E+03   -0.68443E-06   -0.90401E-06158670   0.260E-02
   1 F= -.38479973E+03 E0= -.38479973E+03  d E =0.000000E+00  mag=     1.6247
  in kB      -9.37733   -87.66425    -9.80114    -0.23447     0.01392    -0.11184
  largest force 8.5 meV/Å
```

The last point's cell, positions and forces are:

```
  volume of cell :      327.49
      direct lattice vectors                 reciprocal lattice vectors
     2.795212871 -0.002841942 -0.000473908     0.357754004 -0.000491939 -0.000010228
     0.009320902  6.778677987 -0.010620020     0.000149705  0.147518602 -0.001648334
     0.000759687  0.193118656 17.283332919     0.000009902  0.000090632  0.057858198

 POSITION                                       TOTAL-FORCE (eV/Angst)
 -----------------------------------------------------------------------------------
      0.70231      1.48065     12.66646         0.000528      0.000658     -0.000486
      2.10821      6.59659      9.97496        -0.001253     -0.000718      0.000177
      0.69708      0.37236      7.29728         0.001253      0.000718     -0.000177
      2.10298      5.48830      4.60578        -0.000528     -0.000658      0.000486
      0.70513      4.16255     12.27436         0.000332     -0.000645      0.000583
      2.10168      2.26458      9.64438        -0.001297      0.000836     -0.000340
      0.70361      4.70438      7.62786         0.001297     -0.000836      0.000340
      2.10017      2.80641      4.99788        -0.000332      0.000645     -0.000583
      0.69899      0.59986      5.07907         0.000412     -0.001030     -0.000681
      2.10630      6.36909     12.19317        -0.000412      0.001030      0.000681
      0.71332      4.31934      9.94177         0.000952      0.001559     -0.001952
      2.09198      2.64961      7.33047        -0.000952     -0.001559      0.001952
      2.10136      2.79914     12.44768         0.000126     -0.000285     -0.000484
      0.70265      1.03899      9.79616        -0.002536     -0.004049      0.002021
      0.70393      4.16982      4.82456        -0.000126      0.000285      0.000484
      2.10264      5.92996      7.47608         0.002536      0.004049     -0.002021
      2.10785      6.08422      2.48568         0.001239      0.007307      0.004090
      0.69744      0.88473     14.78656        -0.001239     -0.007307     -0.004090
      2.10331      2.25050      2.86309         0.001207     -0.000120      0.001897
      0.70199      4.71845     14.40915        -0.001207      0.000120     -0.001897
      0.70082      1.03512      0.70664        -0.000337      0.000706     -0.002664
      2.10447      5.93384     16.56560         0.000337     -0.000706      0.002664
      0.70600      4.00810      1.11562        -0.000176      0.001134      0.000999
      2.09929      2.96085     16.15662         0.000176     -0.001134     -0.000999
 -----------------------------------------------------------------------------------
    total drift:                                0.000000      0.000000     -0.000000
```

Step 5:

```
point 1
DAV:  26    -0.384310832875E+03   -0.84654E-06   -0.12559E-06 78150   0.216E-02
   1 F= -.38431083E+03 E0= -.38431083E+03  d E =0.000000E+00  mag=     1.6140
  in kB      -8.69889   -90.04523    -7.57309    -0.23717    -0.29011    -0.05031
  largest force 44.2 meV/Å
point 2
DAV:  13    -0.384311774141E+03   -0.10770E-05   -0.13669E-06 74835   0.241E-02
   1 F= -.38431177E+03 E0= -.38431177E+03  d E =0.000000E+00  mag=     1.6121
  in kB      -8.71018   -90.42405    -9.35091    -0.22776    -0.12615    -0.11647
  largest force 17.1 meV/Å
point 3
DAV:  11    -0.384311683154E+03    0.71414E-06   -0.40360E-06 74595   0.397E-02
   1 F= -.38431168E+03 E0= -.38431168E+03  d E =0.000000E+00  mag=     1.6121
  in kB      -9.30033   -90.81910   -10.02359    -0.23637    -0.01412    -0.03380
  largest force 14.6 meV/Å
point 4
DAV:  12    -0.384311709425E+03   -0.93807E-06   -0.71581E-07 71400   0.204E-02
   1 F= -.38431171E+03 E0= -.38431171E+03  d E =0.000000E+00  mag=     1.6114
  in kB      -9.80959   -90.52088   -10.13873    -0.25511     0.01734    -0.06045
  largest force 10.4 meV/Å
point 5
DAV:   8    -0.384311986365E+03    0.77615E-06   -0.72942E-06129885   0.483E-02
   1 F= -.38431199E+03 E0= -.38431199E+03  d E =0.000000E+00  mag=     1.6113
  in kB      -8.94506   -89.74742    -9.53284    -0.33756    -0.09547    -0.06944
  largest force 8.4 meV/Å
point 6
DAV:  14    -0.384312061663E+03   -0.23755E-06   -0.14907E-06 75750   0.203E-02
   1 F= -.38431206E+03 E0= -.38431206E+03  d E =0.000000E+00  mag=     1.6117
  in kB      -9.60413   -89.93061   -10.03767     0.00370     0.22483    -0.11497
  largest force 11.8 meV/Å
point 7
DAV:  26    -0.384312061620E+03   -0.35021E-06   -0.52888E-07 75660   0.190E-02
   1 F= -.38431206E+03 E0= -.38431206E+03  d E =0.000000E+00  mag=     1.6117
  in kB      -9.55988   -89.89062    -9.96367    -0.05293     0.21881    -0.09941
  largest force 11.6 meV/Å
point 8
DAV:  13    -0.384312255185E+03   -0.97013E-06   -0.60634E-07 71610   0.137E-02
   1 F= -.38431226E+03 E0= -.38431226E+03  d E =0.000000E+00  mag=     1.6128
  in kB      -9.49183   -89.01340    -9.72174    -0.15267     0.01944    -0.02646
  largest force 6.9 meV/Å
```

The last point's cell, positions and forces are:

```
  volume of cell :      332.34
      direct lattice vectors                 reciprocal lattice vectors
     2.795171174 -0.003473731  0.000521368     0.357759362 -0.000407139 -0.000135022
     0.007941977  6.982030641 -0.009922391     0.000178305  0.143222210 -0.001685511
     0.006654941  0.200396091 17.028877140    -0.000010850  0.000083465  0.058722800

 POSITION                                       TOTAL-FORCE (eV/Angst)
 -----------------------------------------------------------------------------------
      0.70777      1.53954     12.55101         0.000840      0.000098     -0.000584
      2.10723      6.86922      9.83299         0.000348     -0.002023      0.002081
      0.70254      0.30974      7.18648        -0.000348      0.002023     -0.002081
      2.10200      5.63941      4.46846        -0.000840     -0.000098      0.000584
      0.71132      4.20686     12.13436        -0.001012     -0.001072     -0.003658
      2.10255      2.32418      9.45158         0.001562      0.003480      0.000061
      0.70722      4.85477      7.56790        -0.001562     -0.003480     -0.000061
      2.09845      2.97209      4.88511         0.001012      0.001072      0.003658
      0.69833      0.49671      4.98194         0.000556      0.006328     -0.001931
      2.11144      6.68224     12.03753        -0.000556     -0.006328      0.001931
      0.70900      4.32954      9.83339         0.000775      0.004931     -0.002142
      2.10077      2.84941      7.18609        -0.000775     -0.004931      0.002142
      2.10715      2.85697     12.33992        -0.000529     -0.000604     -0.002113
      0.70335      1.09778      9.61580         0.000230     -0.004866      0.000423
      0.70262      4.32198      4.67956         0.000529      0.000604      0.002113
      2.10642      6.08117      7.40368        -0.000230      0.004866     -0.000423
      2.10327      6.26866      2.35208        -0.000455     -0.002706     -0.003121
      0.70650      0.91030     14.66740         0.000455      0.002706      0.003121
      2.09806      2.24263      2.81898         0.000402     -0.006760     -0.001074
      0.71170      4.93632     14.20049        -0.000402      0.006760      0.001074
      0.70015      1.10024      0.63292        -0.000872     -0.000846     -0.000327
      2.10962      6.07872     16.38655         0.000872      0.000846      0.000327
      0.70288      4.07844      1.13618         0.001384      0.000623      0.001196
      2.10689      3.10051     15.88330        -0.001384     -0.000623     -0.001196
 -----------------------------------------------------------------------------------
    total drift:                                0.000000      0.000000      0.000000
```

The table follows the longest of each kind of bond that the unstrained crystal has, which are the contacts within 1.2 times an atom's nearest distance and under 1 Å longer than the sum of the covalent radii, or else under 1.1 times that sum, counting only a cation's distances to anions. Together, the steps are:

| strain (%) | stress (GPa) | energy (meV/atom) | volume (Å³/atom) | space group | cell's moment (μB) | largest atom's moment (μB) | longest Ag–O (Å) | longest Cu–O (Å) | longest Na–O (Å) |
| --- | --- | --- | --- | --- | --- | --- | --- | --- | --- |
| 0.00 | 0.238 | 0.00 | 13.091 | P21/m | 1.57 | 0.63 | 2.277 | 1.919 | 2.571 |
| 3.00 | 3.313 | 4.17 | 13.214 | P-1 | 1.64 | 0.64 | 2.266 | 1.931 | 2.496 |
| 6.09 | 5.178 | 14.52 | 13.337 | P-1 | 1.67 | 0.65 | 2.246 | 1.943 | 2.453 |
| 9.27 | 6.897 | 29.09 | 13.480 | P21/m | 1.64 | 0.65 | 2.225 | 1.954 | 2.538 |
| 12.55 | 7.960 | 47.47 | 13.645 | P-1 | 1.62 | 0.65 | 2.206 | 1.959 | 2.676 |
| 15.93 | 8.107 | 67.79 | 13.848 | P-1 | 1.61 | 0.65 | 2.208 | 1.953 | 2.902 |

In the relaxed steps the other five stresses stay within 0.019 GPa of the unstrained cell's. The first step's rise in stress over its strain is 102.5 GPa, where the elastic tensor, calculated separately, gives 117.8 for a very small one. The work of a step is the mean of stress times volume at its two ends, times its logarithmic strain, summed over the components. Up to step 5 that comes to 67.2 meV per atom, against a rise in energy of 67.8.

The stress was at its highest in the last relaxed step, and the steps ended there, so that stress, 8.11 GPa at a strain of 15.9%, is only a lower bound on this path's strength.

### The shear on (0 0 −1) along [0 1 0]

In Cartesian axes the plane's normal is (0.00, 0.00, -1.00), and the side that it faces slides along (1.00, 0.00, 0.00). Each step adds a strain of 4% to the last cell.

Step 1:

```
point 1
DAV:  32    -0.385900811103E+03   -0.27483E-06   -0.32773E-06123450   0.108E-02
   1 F= -.38590081E+03 E0= -.38590081E+03  d E =0.000000E+00  mag=     1.5771
  in kB      -8.54252    -9.42221    -8.72683    -0.00971     0.11417     9.37797
  largest force 27.5 meV/Å
point 2
DAV:  13    -0.385900296933E+03   -0.35433E-06   -0.10196E-05161655   0.368E-02
   1 F= -.38590030E+03 E0= -.38590030E+03  d E =0.000000E+00  mag=     1.5738
  in kB     -10.77060   -11.49442   -11.13141    -0.19371    -0.15611     9.40366
  largest force 13.1 meV/Å
point 3
DAV:  14    -0.385900125538E+03   -0.18439E-06   -0.85137E-07 71190   0.190E-02
   1 F= -.38590013E+03 E0= -.38590013E+03  d E =0.000000E+00  mag=     1.5705
  in kB     -10.24890   -11.33887   -10.84957    -0.13405    -0.27595     9.60879
  largest force 15.6 meV/Å
point 4
DAV:  36    -0.385900196051E+03    0.11870E-05   -0.42048E-07 71685   0.130E-02
   1 F= -.38590020E+03 E0= -.38590020E+03  d E =0.000000E+00  mag=     1.5875
  in kB     -11.18748   -11.89906   -11.23320    -0.13876    -0.10526     9.39379
  largest force 12.0 meV/Å
point 5
DAV:  11    -0.385900992377E+03    0.56671E-06   -0.97102E-06160395   0.269E-02
   1 F= -.38590099E+03 E0= -.38590099E+03  d E =0.000000E+00  mag=     1.5849
  in kB      -9.65975   -10.73447   -10.33595    -0.10845    -0.15796     9.44911
  largest force 11.5 meV/Å
point 6
DAV:  13    -0.385900971522E+03   -0.12037E-06   -0.13289E-06 89640   0.120E-02
   1 F= -.38590097E+03 E0= -.38590097E+03  d E =0.000000E+00  mag=     1.5818
  in kB      -9.56872   -10.57780   -10.25490    -0.13142    -0.15295     9.42503
  largest force 9.5 meV/Å
```

The last point's cell, positions and forces are:

```
  volume of cell :      314.46
      direct lattice vectors                 reciprocal lattice vectors
     2.820737814 -0.002576806  0.000002868     0.354516686 -0.000518661  0.014083251
     0.009121922  6.021458630 -0.007866101     0.000151711  0.166070331 -0.001650831
    -0.735194111  0.184708930 18.513792082     0.000000010  0.000070560  0.054013082

 POSITION                                       TOTAL-FORCE (eV/Angst)
 -----------------------------------------------------------------------------------
      0.17987      1.22007     13.38452         0.000326     -0.001152     -0.000589
      1.71718      5.72920     10.64384        -0.000859     -0.001789      0.001194
      0.37748      0.47439      7.86208         0.000859      0.001789     -0.001194
      1.91480      4.98352      5.12141        -0.000326      0.001152      0.000589
      0.18283      3.80185     13.14483         0.000294      0.000356     -0.001142
      1.70950      2.09785     10.34224        -0.001192      0.002397      0.000698
      0.38516      4.10574      8.16369         0.001192     -0.002397     -0.000698
      1.91184      2.40174      5.36110        -0.000294     -0.000356      0.001142
      0.49695      0.65399      5.59543         0.000795     -0.000474      0.001113
      1.59771      5.54960     12.91050        -0.000795      0.000474     -0.001113
      0.29684      3.89364     10.57017         0.001186     -0.000053     -0.000470
      1.79783      2.30995      7.93576        -0.001186      0.000053      0.000470
      1.59104      2.50185     13.21724         0.000403      0.000733     -0.005669
      0.29800      0.90547     10.48641        -0.002597      0.000245     -0.003274
      0.50362      3.70174      5.28869        -0.000403     -0.000733      0.005669
      1.79667      5.29812      8.01952         0.002597     -0.000245      0.003274
      2.07587      5.31388      2.96938         0.002510      0.002599      0.003261
      0.01880      0.88971     15.53655        -0.002510     -0.002599     -0.003261
      2.03236      2.23242      3.08954        -0.007774      0.002569      0.004776
      0.06231      3.97117     15.41639         0.007774     -0.002569     -0.004776
      0.67211      0.78166      1.02363        -0.001168      0.000465      0.000785
      1.42255      5.42193     17.48229         0.001168     -0.000465     -0.000785
      0.68331      3.73643      1.04460        -0.000358      0.000114     -0.000317
      1.41135      2.46716     17.46133         0.000358     -0.000114      0.000317
 -----------------------------------------------------------------------------------
    total drift:                               -0.000000      0.000000      0.000000
```

Step 2:

```
point 1
DAV:  27    -0.385793719210E+03   -0.10979E-07   -0.34759E-06116070   0.271E-02
   1 F= -.38579372E+03 E0= -.38579372E+03  d E =0.000000E+00  mag=     1.5920
  in kB      -9.01398   -10.25679    -9.39378    -0.14422     0.22827    17.27391
  largest force 30.0 meV/Å
point 2
DAV:  17    -0.385794202246E+03    0.62530E-06   -0.43998E-06109140   0.223E-02
   1 F= -.38579420E+03 E0= -.38579420E+03  d E =0.000000E+00  mag=     1.5807
  in kB     -10.19007   -10.96192   -10.30733    -0.16705    -0.15384    17.24215
  largest force 11.7 meV/Å
point 3
DAV:  18    -0.385793819553E+03    0.70718E-06   -0.56167E-06121500   0.192E-02
   1 F= -.38579382E+03 E0= -.38579382E+03  d E =0.000000E+00  mag=     1.5632
  in kB     -10.37699   -11.17503   -10.77143    -0.06952    -0.27508    17.06710
  largest force 14.9 meV/Å
point 4
DAV:  33    -0.385794303941E+03    0.83203E-06   -0.10062E-06 92910   0.124E-02
   1 F= -.38579430E+03 E0= -.38579430E+03  d E =0.000000E+00  mag=     1.5635
  in kB     -12.70141   -13.78417   -13.43784    -0.02863    -0.19791    16.99941
  largest force 4.7 meV/Å
point 5
DAV:  35    -0.385794119530E+03    0.71579E-06   -0.68784E-07 91770   0.842E-03
   1 F= -.38579412E+03 E0= -.38579412E+03  d E =0.000000E+00  mag=     1.5868
  in kB      -7.54590    -8.22282    -7.55008    -0.03099    -0.07928    16.99477
  largest force 8.2 meV/Å
point 6
DAV:  24    -0.385792635232E+03   -0.11266E-05   -0.50428E-06134850   0.119E-02
   1 F= -.38579264E+03 E0= -.38579264E+03  d E =0.000000E+00  mag=     1.5599
  in kB     -11.93874   -13.08405   -12.65010    -0.15166    -0.15061    16.80658
  largest force 10.2 meV/Å
point 7
DAV:  29    -0.385793424366E+03    0.11106E-05   -0.56249E-06123000   0.190E-02
   1 F= -.38579342E+03 E0= -.38579342E+03  d E =0.000000E+00  mag=     1.5665
  in kB     -13.85916   -15.19310   -14.88718    -0.05570    -0.19174    16.83048
  largest force 13.5 meV/Å
point 8
DAV:  18    -0.385743086614E+03    0.35293E-06   -0.99611E-07 85650   0.209E-02
   1 F= -.38574309E+03 E0= -.38574309E+03  d E =0.000000E+00  mag=     1.4439
  in kB      16.22257    16.66057    14.44554     0.23046    -0.45360    17.82089
  largest force 119.4 meV/Å
point 9
DAV:  55    -0.385793351260E+03   -0.93558E-06   -0.47812E-06116775   0.136E-02
   1 F= -.38579335E+03 E0= -.38579335E+03  d E =0.000000E+00  mag=     1.5739
  in kB      -9.98331   -11.03109   -10.55190    -0.06010    -0.13059    16.82362
  largest force 6.9 meV/Å
```

The last point's cell, positions and forces are:

```
  volume of cell :      316.07
      direct lattice vectors                 reciprocal lattice vectors
     2.815321600 -0.002687500  0.000004200     0.355198685 -0.000502970  0.028064631
     0.008767400  6.021131200 -0.003054400     0.000158543  0.166080618 -0.001774903
    -1.472909900  0.200669500 18.645411300    -0.000000054  0.000027207  0.053632202

 POSITION                                       TOTAL-FORCE (eV/Angst)
 -----------------------------------------------------------------------------------
     -0.39275      1.23157     13.51638        -0.000154     -0.001000     -0.000514
      1.30895      5.73696     10.74197         0.000007      0.000921     -0.000777
      0.04223      0.48216      7.90039        -0.000007     -0.000921      0.000777
      1.74393      4.98755      5.12598         0.000154      0.001000      0.000514
     -0.38976      3.81424     13.26350         0.000011      0.001462     -0.000787
      1.30066      2.10233     10.39392         0.000312     -0.000761     -0.000918
      0.05052      4.11679      8.24844        -0.000312      0.000761      0.000918
      1.74094      2.40487      5.37886        -0.000011     -0.001462      0.000787
      0.33160      0.65403      5.64007        -0.000449      0.000670     -0.000601
      1.01958      5.56508     13.00230         0.000449     -0.000670      0.000601
     -0.11207      3.89662     10.64484        -0.000764     -0.000013     -0.001431
      1.46325      2.32250      7.99752         0.000764      0.000013      0.001431
      1.01516      2.51453     13.34481         0.001168     -0.000301     -0.003289
     -0.10791      0.91192     10.55653        -0.000117     -0.000421     -0.003050
      0.33602      3.70458      5.29755        -0.001168      0.000301      0.003289
      1.45909      5.30720      8.08584         0.000117      0.000421      0.003050
      2.03915      5.31196      2.98297        -0.000429     -0.002756      0.005129
     -0.68797      0.90715     15.65939         0.000429      0.002756     -0.005129
      1.95001      2.22586      3.10786        -0.001071      0.003821      0.005651
     -0.59883      3.99326     15.53450         0.001071     -0.003821     -0.005651
      0.64138      0.78151      1.02926         0.000131      0.000594     -0.004657
      0.70980      5.43760     17.61310        -0.000131     -0.000594      0.004657
      0.65935      3.73447      1.05318        -0.000083     -0.000263     -0.003009
      0.69183      2.48464     17.58918         0.000083      0.000263      0.003009
 -----------------------------------------------------------------------------------
    total drift:                                0.000000      0.000000      0.000000
```

Step 3:

```
point 1
DAV:  36    -0.385634667377E+03    0.33216E-06   -0.92590E-07 72090   0.153E-02
   1 F= -.38563467E+03 E0= -.38563467E+03  d E =0.000000E+00  mag=     1.5841
  in kB      -9.78898   -10.75009    -9.66542     0.03943     0.08910    21.83870
  largest force 31.1 meV/Å
point 2
DAV:  29    -0.385635713651E+03    0.44589E-06   -0.19844E-07 71130   0.681E-03
   1 F= -.38563571E+03 E0= -.38563571E+03  d E =0.000000E+00  mag=     1.5641
  in kB     -12.53822   -13.42466   -12.70687    -0.19907    -0.10959    21.97275
  largest force 17.6 meV/Å
point 3
DAV:  20    -0.385636597953E+03   -0.10132E-05   -0.88562E-06137385   0.184E-02
   1 F= -.38563660E+03 E0= -.38563660E+03  d E =0.000000E+00  mag=     1.5524
  in kB      -9.73236   -10.61472   -10.32481    -0.17995    -0.19572    21.92058
  largest force 17.2 meV/Å
point 4
DAV:  56    -0.385637323649E+03   -0.39121E-06   -0.24206E-06 98010   0.109E-02
   1 F= -.38563732E+03 E0= -.38563732E+03  d E =0.000000E+00  mag=     1.4882
  in kB      -8.22413    -8.82334    -8.72600    -0.22827    -0.18605    21.74904
  largest force 17.5 meV/Å
point 5
DAV:  13    -0.385637101229E+03   -0.50109E-06   -0.12978E-06 76245   0.242E-02
   1 F= -.38563710E+03 E0= -.38563710E+03  d E =0.000000E+00  mag=     1.4687
  in kB      -8.45564    -9.44859    -8.97448    -0.01756    -0.10271    21.58419
  largest force 17.0 meV/Å
point 6
DAV:   9    -0.385637086912E+03   -0.75344E-06   -0.24727E-06102960   0.394E-02
   1 F= -.38563709E+03 E0= -.38563709E+03  d E =0.000000E+00  mag=     1.4672
  in kB      -9.56009   -10.55898   -10.07269    -0.09951    -0.14862    21.60098
  largest force 13.8 meV/Å
point 7
DAV:  12    -0.385636084242E+03   -0.86469E-06   -0.56953E-06132660   0.423E-02
   1 F= -.38563608E+03 E0= -.38563608E+03  d E =0.000000E+00  mag=     1.4675
  in kB     -11.01918   -11.75463   -10.90503    -0.12530    -0.10984    21.54435
  largest force 19.0 meV/Å
point 8
DAV:  11    -0.385637122092E+03   -0.95773E-06   -0.14967E-06 80340   0.331E-02
   1 F= -.38563712E+03 E0= -.38563712E+03  d E =0.000000E+00  mag=     1.4668
  in kB      -9.97110   -10.94982   -10.18746    -0.03213    -0.09778    21.58835
  largest force 14.7 meV/Å
point 9
DAV:  13    -0.385636825357E+03   -0.79303E-06   -0.53625E-07 71100   0.130E-02
   1 F= -.38563683E+03 E0= -.38563683E+03  d E =0.000000E+00  mag=     1.4646
  in kB      -9.74941   -10.71705    -9.74541    -0.09854    -0.11531    21.57015
  largest force 21.1 meV/Å
point 10
DAV:  42    -0.385636817321E+03    0.19308E-06   -0.66528E-07 72330   0.167E-02
   1 F= -.38563682E+03 E0= -.38563682E+03  d E =0.000000E+00  mag=     1.4647
  in kB      -9.93378   -10.93670    -9.94101    -0.09824    -0.11805    21.56594
  largest force 27.2 meV/Å
point 11
DAV:  12    -0.385637005080E+03   -0.30169E-06   -0.91423E-07 72765   0.178E-02
   1 F= -.38563701E+03 E0= -.38563701E+03  d E =0.000000E+00  mag=     1.4634
  in kB      -9.66492   -10.59108   -10.19771    -0.09869    -0.14820    21.44139
  largest force 6.6 meV/Å
```

The last point's cell, positions and forces are:

```
  volume of cell :      317.68
      direct lattice vectors                 reciprocal lattice vectors
     2.806426085 -0.002910175  0.000004925     0.356324516 -0.000473605  0.041869652
     0.007963627  6.013075592  0.000243359     0.000172455  0.166304092 -0.001850538
    -2.211730572  0.211766903 18.824950300    -0.000000095 -0.000002150  0.053121003

 POSITION                                       TOTAL-FORCE (eV/Angst)
 -----------------------------------------------------------------------------------
     -0.99092      1.24107     13.69618        -0.001230     -0.001574      0.001071
      0.89917      5.73869     10.88392        -0.001081     -0.000345     -0.000350
     -0.29651      0.48324      7.94127         0.001081      0.000345      0.000350
      1.59358      4.98086      5.12902         0.001230      0.001574     -0.001071
     -0.98783      3.82275     13.43138        -0.000863     -0.000099     -0.001346
      0.89120      2.10643     10.46521        -0.001182      0.000338      0.000507
     -0.28854      4.11550      8.35998         0.001182     -0.000338     -0.000507
      1.59049      2.39918      5.39381         0.000863      0.000099      0.001346
      0.18526      0.64715      5.70111        -0.001512      0.006076      0.000665
      0.41739      5.57478     13.12409         0.001512     -0.006076     -0.000665
     -0.52485      3.89996     10.73831         0.000160      0.002246     -0.004638
      1.12751      2.32197      8.08689        -0.000160     -0.002246      0.004638
      0.41191      2.52443     13.51807        -0.002819     -0.002873     -0.003372
     -0.51292      0.91911     10.65856        -0.004083      0.000342      0.002013
      0.19075      3.69750      5.30712         0.002819      0.002873      0.003372
      1.11558      5.30282      8.16664         0.004083     -0.000342     -0.002013
      2.00672      5.30185      3.00050        -0.006616      0.000247     -0.000262
     -1.40406      0.92008     15.82470         0.006616     -0.000247      0.000262
      1.87318      2.21304      3.12848         0.002031      0.000894      0.001699
     -1.27052      4.00890     15.69672        -0.002031     -0.000894     -0.001699
      0.61210      0.77845      1.03726        -0.001178      0.000084      0.000163
     -0.00944      5.44348     17.78793         0.001178     -0.000084     -0.000163
      0.63695      3.72771      1.06218        -0.000682      0.000007      0.000204
     -0.03429      2.49422     17.76302         0.000682     -0.000007     -0.000204
 -----------------------------------------------------------------------------------
    total drift:                                0.000000     -0.000000      0.000000
```

The table follows the longest of each kind of bond that the unstrained crystal has, which are the contacts within 1.2 times an atom's nearest distance and under 1 Å longer than the sum of the covalent radii, or else under 1.1 times that sum, counting only a cation's distances to anions. Together, the steps are:

| strain (%) | stress (GPa) | energy (meV/atom) | volume (Å³/atom) | space group | cell's moment (μB) | largest atom's moment (μB) | longest Ag–O (Å) | longest Cu–O (Å) | longest Na–O (Å) |
| --- | --- | --- | --- | --- | --- | --- | --- | --- | --- |
| 0.00 | -0.007 | 0.00 | 13.091 | P21/m | 1.57 | 0.63 | 2.277 | 1.919 | 2.571 |
| 4.00 | 0.942 | 1.59 | 13.103 | P-1 | 1.58 | 0.63 | 2.281 | 1.919 | 2.579 |
| 7.99 | 1.682 | 6.07 | 13.170 | P-1 | 1.57 | 0.63 | 2.288 | 1.918 | 2.635 |
| 11.99 | 2.144 | 12.59 | 13.237 | P-1 | 1.46 | 0.62 | 2.290 | 1.914 | 2.734 |

In the relaxed steps the other five stresses stay within 0.029 GPa of the unstrained cell's. The first step's rise in stress over its strain is 23.8 GPa, where the elastic tensor, calculated separately, gives 23.9 for a very small one. The work of a step is the mean of stress times volume at its two ends, times its logarithmic strain, summed over the components. Up to step 3 that comes to 12.3 meV per atom, against a rise in energy of 12.6.

The stress was at its highest in the last relaxed step, and the steps ended there, so that stress, 2.14 GPa at a strain of 12.0%, is only a lower bound on this path's strength.

### All the loads

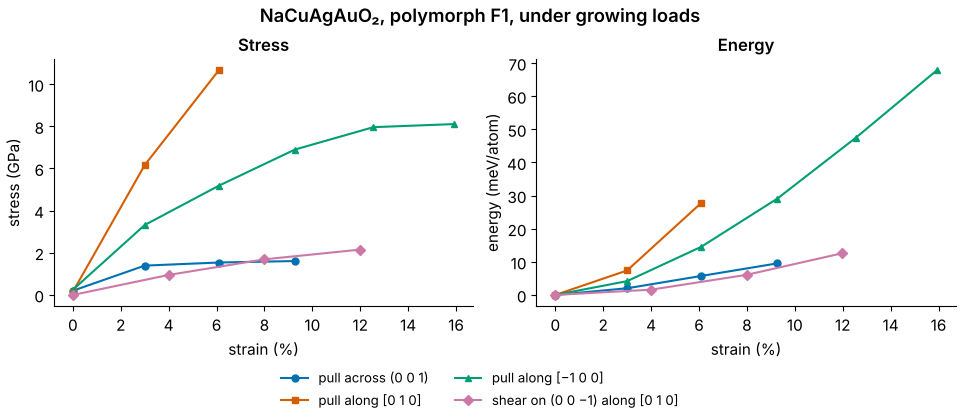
The stress (left) and the energy (right) of polymorph F1 along each load, with the other strains and the atoms relaxed at every step. A curve that ends without a peak gives only a lower bound on its strength.

These strengths are for a perfect crystal at 0 K, with its symmetry kept, and along these loads alone. The weakest direction may be another, and vibrations and flaws would lower them all. Their ranges come from the steps' size alone, and leave out the k-mesh and the functional's error.
